# Inelastic neutron scattering: FeCuNiO3, polymorph F1

The nominal charges in FeCuNiO3 are Fe +2, Cu +2, Ni +2 and O -2.

The phonons here are calculated in the learned interatomic potential that was used for the structure search.

A neutron that creates a phonon loses that phonon's energy, so the scattering at each momentum transfer Q maps the spectrum. For one mode of angular frequency ω and eigenvector e, the strength is |Σ b·exp(−Q·U·Q/2)·(Q·e)/√m|²·(n + 1)·ħ/(2ω). Σ runs over the primitive cell's N atoms, b is the natural element's coherent scattering length in pymatgen's table, U the atom's mean square displacement, m its mass and n the mode's occupation. The dynamical matrix is taken at Q with the atoms' positions in its phases, so e already holds the phase factor through which the atoms interfere. S(Q, E) is the sum of the strengths in an energy bin, averaged over the directions of Q, and divided by N and by the bin's width. Modes under 0.1 THz are left out.

Polymorph F1 is an ensemble of orderings. This covers ordering F1-4 (C2, 48 atoms), ordering F1-1 (P2_1/m, 24 atoms) and ordering F1-5 (P-1, 24 atoms), which stand for 65%, 25% and 10% of its weight at 300 K, each for itself and for any uncalculated orderings that are assigned to it.

## Ordering F1-4

The phonons are the learned potential's, from a supercell of 3360 atoms. In each of 40 shells of Q, 0.25 1/Å thick, 100 vectors were drawn at random. The table gives S(Q, E) in thousandths of fm² per meV and atom, averaged over ranges of Q in 1/Å. Empty rows are skipped. Below the optical modes the scattering comes from few of the vectors, and is the least sure. Warming fills the low modes, but its thermal factor also weakens every one-phonon line, so the warm spectrum can lie under the cold one at high energies.

| Energy (meV) | 20 K, Q 0 to 2 | 20 K, Q 2 to 4 | 20 K, Q 4 to 6 | 20 K, Q 6 to 8 | 20 K, Q 8 to 10 | 300 K, Q 2 to 10 |
| --- | --- | --- | --- | --- | --- | --- |
| 0.0 to 2.4 | 0.1 | 2.0 | 6.5 | 7.4 | 47.2 | 118.9 |
| 2.4 to 4.8 | 0.1 | 3.9 | 16.0 | 42.6 | 89.6 | 202.7 |
| 4.8 to 7.2 | 0.1 | 5.5 | 16.2 | 54.6 | 63.5 | 132.8 |
| 7.2 to 9.6 | 0.3 | 6.8 | 28.5 | 57.0 | 70.7 | 113.6 |
| 9.6 to 11.9 | 6.2 | 50.2 | 120.1 | 251.7 | 334.3 | 378.0 |
| 11.9 to 14.3 | 4.6 | 36.5 | 96.3 | 183.3 | 263.7 | 259.5 |
| 14.3 to 16.7 | 0.6 | 18.3 | 41.5 | 92.2 | 128.6 | 123.7 |
| 16.7 to 19.1 | 1.4 | 33.5 | 78.7 | 174.4 | 246.9 | 216.3 |
| 19.1 to 21.5 | 1.3 | 39.5 | 87.6 | 193.8 | 251.6 | 217.5 |
| 21.5 to 23.9 | 1.6 | 33.8 | 78.7 | 172.0 | 246.9 | 189.2 |
| 23.9 to 26.3 | 1.5 | 18.5 | 41.6 | 87.1 | 127.7 | 92.2 |
| 26.3 to 28.7 | 2.2 | 17.1 | 37.2 | 84.4 | 110.0 | 79.2 |
| 28.7 to 31.1 | 1.7 | 9.8 | 22.2 | 53.1 | 67.9 | 46.4 |
| 31.1 to 33.4 | 2.9 | 14.1 | 29.6 | 64.9 | 96.0 | 60.2 |
| 33.4 to 35.8 | 0.8 | 4.8 | 10.5 | 18.7 | 28.0 | 17.4 |
| 35.8 to 38.2 | 2.5 | 14.7 | 33.7 | 65.4 | 99.2 | 57.9 |
| 38.2 to 40.6 | 1.5 | 11.8 | 29.5 | 56.8 | 85.8 | 49.4 |
| 40.6 to 43.0 | 1.2 | 11.1 | 27.9 | 51.7 | 83.2 | 45.9 |
| 43.0 to 45.4 | 1.0 | 14.4 | 40.5 | 67.3 | 108.0 | 60.0 |
| 45.4 to 47.8 | 0.9 | 12.2 | 36.5 | 65.0 | 97.1 | 54.3 |
| 47.8 to 50.2 | 1.7 | 12.4 | 36.0 | 59.2 | 93.5 | 50.9 |
| 50.2 to 52.6 | 2.2 | 10.9 | 33.5 | 53.3 | 81.8 | 44.7 |
| 52.6 to 55.0 | 2.2 | 11.0 | 35.9 | 55.4 | 89.0 | 46.6 |
| 55.0 to 57.3 | 0.9 | 7.7 | 19.7 | 33.5 | 55.3 | 27.8 |
| 57.3 to 59.7 | 0.9 | 5.5 | 15.9 | 27.2 | 45.5 | 22.3 |
| 59.7 to 62.1 | 1.5 | 5.7 | 18.7 | 26.4 | 45.6 | 22.7 |
| 62.1 to 64.5 | 1.7 | 6.0 | 18.8 | 29.0 | 46.4 | 23.4 |
| 64.5 to 66.9 | 1.8 | 7.3 | 20.5 | 30.1 | 53.6 | 25.8 |
| 66.9 to 69.3 | 0.7 | 2.7 | 7.3 | 10.2 | 19.0 | 9.0 |
| 69.3 to 71.7 | 1.8 | 5.5 | 15.6 | 23.0 | 41.9 | 19.5 |
| 74.1 to 76.5 | 0.6 | 2.5 | 8.0 | 14.8 | 22.3 | 10.8 |
| 76.5 to 78.8 | 1.2 | 5.2 | 15.0 | 27.4 | 40.8 | 20.0 |
| 78.8 to 81.2 | 0.3 | 1.7 | 5.8 | 8.1 | 15.6 | 7.0 |
| 81.2 to 83.6 | 0.8 | 6.6 | 14.2 | 26.3 | 48.6 | 21.2 |
| 83.6 to 86.0 | 0.7 | 3.5 | 9.4 | 15.7 | 26.8 | 12.3 |
| 86.0 to 88.4 | 0.3 | 1.1 | 2.6 | 5.4 | 8.5 | 3.9 |
| 88.4 to 90.8 | 0.3 | 0.8 | 1.9 | 3.6 | 6.4 | 2.8 |
| 90.8 to 93.2 | 0.1 | 0.2 | 0.6 | 0.9 | 3.1 | 1.1 |

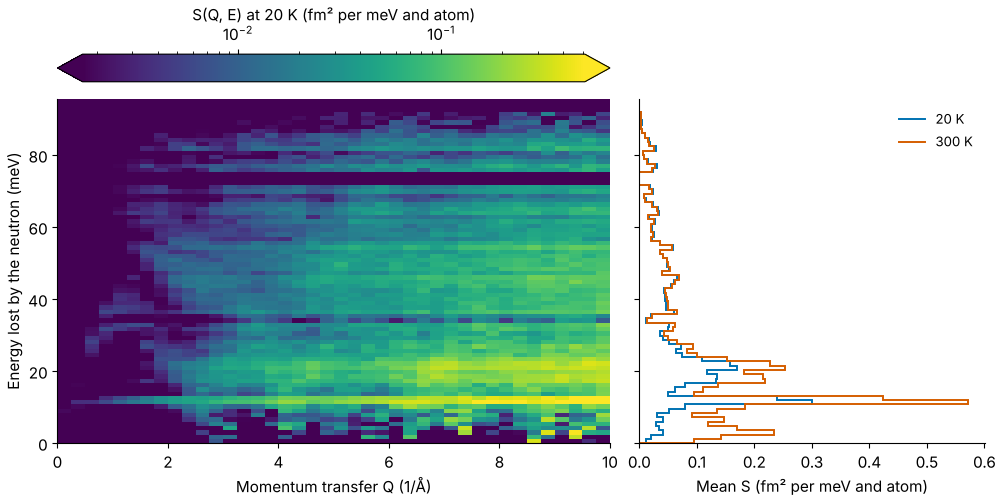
The coherent one-phonon scattering by a powder of ordering F1-4 at 20 K (left, on a logarithmic scale), and its mean over Q from 2 to 10 1/Å at two temperatures (right). The speckle comes from sampling 100 vectors in each shell of Q.

These are the peaks of the mean spectrum at 20 K. A peak is a bin, 1.19 meV wide, that stands over three combined standard errors above the dip between it and any higher one. The search starts after the first bin that lies wholly above 0.1 THz, and at most the ten highest are listed.

| Energy (meV) | THz | S (fm² per meV and atom) | Standard error of S over ten batches of directions |
| --- | --- | --- | --- |
| 11.3 | 2.74 | 0.2995 | ±0.0070 |
| 20.9 | 5.05 | 0.1695 | ±0.0033 |
| 32.9 | 7.94 | 0.0522 | ±0.0019 |
| 36.4 | 8.81 | 0.0602 | ±0.0008 |
| 46.0 | 11.12 | 0.0661 | ±0.0023 |
| 48.4 | 11.70 | 0.0518 | ±0.0012 |
| 54.4 | 13.14 | 0.0591 | ±0.0016 |
| 63.9 | 15.45 | 0.0340 | ±0.0014 |
| 77.1 | 18.63 | 0.0299 | ±0.0011 |
| 81.8 | 19.79 | 0.0295 | ±0.0015 |

## Ordering F1-1

The phonons are the learned potential's, from a supercell of 3144 atoms. In each of 40 shells of Q, 0.25 1/Å thick, 100 vectors were drawn at random. The table gives S(Q, E) in thousandths of fm² per meV and atom, averaged over ranges of Q in 1/Å. Empty rows are skipped. Below the optical modes the scattering comes from few of the vectors, and is the least sure. Warming fills the low modes, but its thermal factor also weakens every one-phonon line, so the warm spectrum can lie under the cold one at high energies.

| Energy (meV) | 20 K, Q 0 to 2 | 20 K, Q 2 to 4 | 20 K, Q 4 to 6 | 20 K, Q 6 to 8 | 20 K, Q 8 to 10 | 300 K, Q 2 to 10 |
| --- | --- | --- | --- | --- | --- | --- |
| 0.0 to 2.4 | 0.1 | 0.0 | 0.4 | 19.3 | 12.6 | 66.3 |
| 2.4 to 4.8 | 0.1 | 3.0 | 16.8 | 53.9 | 20.5 | 133.5 |
| 4.8 to 7.2 | 0.1 | 5.8 | 21.5 | 52.2 | 31.0 | 109.8 |
| 7.2 to 9.6 | 0.3 | 8.5 | 26.8 | 78.8 | 119.2 | 163.4 |
| 9.6 to 11.9 | 5.8 | 46.8 | 126.4 | 247.7 | 337.8 | 383.5 |
| 11.9 to 14.3 | 5.0 | 40.1 | 98.8 | 197.5 | 257.1 | 267.2 |
| 14.3 to 16.7 | 0.6 | 15.1 | 44.7 | 100.0 | 132.3 | 129.9 |
| 16.7 to 19.1 | 1.3 | 31.1 | 76.6 | 164.8 | 255.2 | 214.2 |
| 19.1 to 21.5 | 1.3 | 35.2 | 90.5 | 196.9 | 293.3 | 232.5 |
| 21.5 to 23.9 | 1.6 | 34.2 | 87.5 | 169.0 | 234.2 | 188.1 |
| 23.9 to 26.3 | 1.5 | 18.1 | 41.4 | 86.1 | 116.8 | 88.2 |
| 26.3 to 28.7 | 2.2 | 18.4 | 36.6 | 86.4 | 127.3 | 85.4 |
| 28.7 to 31.0 | 1.8 | 9.9 | 22.6 | 45.7 | 70.5 | 45.2 |
| 31.0 to 33.4 | 2.9 | 14.4 | 30.4 | 58.6 | 88.3 | 56.6 |
| 33.4 to 35.8 | 1.0 | 3.8 | 8.1 | 16.1 | 29.5 | 16.0 |
| 35.8 to 38.2 | 2.5 | 15.1 | 31.1 | 59.2 | 95.8 | 54.7 |
| 38.2 to 40.6 | 1.4 | 11.8 | 29.5 | 60.6 | 93.6 | 52.5 |
| 40.6 to 43.0 | 1.3 | 10.5 | 25.9 | 51.6 | 77.3 | 43.6 |
| 43.0 to 45.4 | 1.0 | 15.5 | 43.2 | 75.8 | 115.3 | 65.4 |
| 45.4 to 47.8 | 1.0 | 12.4 | 37.3 | 63.0 | 91.9 | 52.9 |
| 47.8 to 50.2 | 2.0 | 13.3 | 40.5 | 66.3 | 107.4 | 57.5 |
| 50.2 to 52.5 | 1.9 | 9.5 | 29.1 | 43.8 | 66.7 | 37.2 |
| 52.5 to 54.9 | 2.5 | 11.9 | 33.0 | 50.7 | 91.7 | 45.6 |
| 54.9 to 57.3 | 0.9 | 8.4 | 24.0 | 37.8 | 60.0 | 31.3 |
| 57.3 to 59.7 | 0.9 | 5.1 | 15.3 | 25.3 | 37.5 | 19.8 |
| 59.7 to 62.1 | 1.7 | 6.0 | 18.3 | 26.8 | 44.2 | 22.5 |
| 62.1 to 64.5 | 1.5 | 7.4 | 19.0 | 29.7 | 45.1 | 23.8 |
| 64.5 to 66.9 | 1.9 | 7.2 | 19.7 | 31.8 | 55.1 | 26.4 |
| 66.9 to 69.3 | 0.7 | 2.3 | 5.9 | 11.3 | 18.2 | 8.7 |
| 69.3 to 71.7 | 1.5 | 5.6 | 14.9 | 21.7 | 39.6 | 18.6 |
| 71.7 to 74.0 | 0.0 | 0.0 | 0.0 | 0.0 | 0.1 | 0.0 |
| 74.0 to 76.4 | 0.6 | 2.2 | 7.6 | 12.9 | 21.6 | 10.1 |
| 76.4 to 78.8 | 1.2 | 5.3 | 15.1 | 28.4 | 42.7 | 20.8 |
| 78.8 to 81.2 | 0.4 | 2.1 | 5.1 | 9.1 | 15.9 | 7.3 |
| 81.2 to 83.6 | 0.8 | 6.1 | 14.4 | 25.6 | 44.8 | 20.2 |
| 83.6 to 86.0 | 0.7 | 3.9 | 8.7 | 16.7 | 27.6 | 12.6 |
| 86.0 to 88.4 | 0.3 | 1.2 | 2.5 | 5.6 | 8.7 | 4.0 |
| 88.4 to 90.8 | 0.3 | 0.6 | 2.3 | 3.9 | 6.2 | 2.9 |
| 90.8 to 93.1 | 0.1 | 0.3 | 0.6 | 1.8 | 1.3 | 0.9 |

These are the peaks of the mean spectrum at 20 K. A peak is a bin, 1.19 meV wide, that stands over three combined standard errors above the dip between it and any higher one. The search starts after the first bin that lies wholly above 0.1 THz, and at most the ten highest are listed.

| Energy (meV) | THz | S (fm² per meV and atom) | Standard error of S over ten batches of directions |
| --- | --- | --- | --- |
| 11.3 | 2.74 | 0.2891 | ±0.0070 |
| 20.9 | 5.05 | 0.1781 | ±0.0073 |
| 26.9 | 6.50 | 0.0781 | ±0.0025 |
| 32.8 | 7.94 | 0.0525 | ±0.0020 |
| 38.8 | 9.38 | 0.0528 | ±0.0012 |
| 44.8 | 10.83 | 0.0670 | ±0.0021 |
| 49.6 | 11.98 | 0.0718 | ±0.0027 |
| 54.3 | 13.14 | 0.0555 | ±0.0012 |
| 63.9 | 15.45 | 0.0330 | ±0.0011 |
| 77.0 | 18.62 | 0.0295 | ±0.0014 |

## Ordering F1-5

The phonons are the learned potential's, from a supercell of 3144 atoms. In each of 40 shells of Q, 0.25 1/Å thick, 100 vectors were drawn at random. The table gives S(Q, E) in thousandths of fm² per meV and atom, averaged over ranges of Q in 1/Å. Empty rows are skipped. Below the optical modes the scattering comes from few of the vectors, and is the least sure. Warming fills the low modes, but its thermal factor also weakens every one-phonon line, so the warm spectrum can lie under the cold one at high energies.

| Energy (meV) | 20 K, Q 0 to 2 | 20 K, Q 2 to 4 | 20 K, Q 4 to 6 | 20 K, Q 6 to 8 | 20 K, Q 8 to 10 | 300 K, Q 2 to 10 |
| --- | --- | --- | --- | --- | --- | --- |
| 0.0 to 2.4 | 0.1 | 1.8 | 5.2 | 5.3 | 76.5 | 177.6 |
| 2.4 to 4.8 | 0.1 | 4.0 | 9.3 | 44.3 | 83.8 | 183.0 |
| 4.8 to 7.2 | 0.1 | 5.4 | 23.1 | 52.2 | 50.2 | 126.6 |
| 7.2 to 9.6 | 0.3 | 6.9 | 27.7 | 55.9 | 78.3 | 119.0 |
| 9.6 to 11.9 | 6.0 | 50.6 | 123.0 | 253.1 | 331.8 | 381.1 |
| 11.9 to 14.3 | 4.8 | 36.9 | 95.9 | 184.7 | 265.4 | 260.4 |
| 14.3 to 16.7 | 0.6 | 18.9 | 43.0 | 96.4 | 142.4 | 131.9 |
| 16.7 to 19.1 | 1.3 | 33.0 | 76.4 | 172.1 | 226.8 | 207.0 |
| 19.1 to 21.5 | 1.2 | 38.6 | 84.3 | 186.7 | 256.4 | 215.0 |
| 21.5 to 23.9 | 1.7 | 34.2 | 80.1 | 174.2 | 243.4 | 190.0 |
| 23.9 to 26.3 | 1.6 | 18.8 | 44.2 | 90.6 | 134.2 | 96.5 |
| 26.3 to 28.7 | 2.2 | 17.0 | 36.6 | 85.0 | 110.3 | 79.4 |
| 28.7 to 31.0 | 1.7 | 9.9 | 21.3 | 54.0 | 65.5 | 45.9 |
| 31.0 to 33.4 | 2.9 | 14.0 | 30.5 | 63.6 | 95.6 | 60.1 |
| 33.4 to 35.8 | 0.9 | 5.9 | 12.4 | 23.5 | 33.1 | 21.1 |
| 35.8 to 38.2 | 2.5 | 13.8 | 34.0 | 60.2 | 98.2 | 56.1 |
| 38.2 to 40.6 | 1.6 | 12.2 | 29.1 | 59.8 | 88.7 | 51.0 |
| 40.6 to 43.0 | 1.2 | 11.1 | 27.9 | 51.2 | 82.0 | 45.6 |
| 43.0 to 45.4 | 0.9 | 13.7 | 37.6 | 65.8 | 97.8 | 56.2 |
| 45.4 to 47.8 | 1.0 | 12.8 | 38.0 | 66.8 | 105.9 | 57.5 |
| 47.8 to 50.2 | 1.6 | 12.2 | 36.6 | 60.2 | 91.5 | 50.8 |
| 50.2 to 52.5 | 1.9 | 10.2 | 32.1 | 48.1 | 79.5 | 42.3 |
| 52.5 to 54.9 | 2.3 | 11.6 | 36.5 | 56.2 | 88.3 | 47.1 |
| 54.9 to 57.3 | 1.0 | 7.4 | 19.9 | 34.2 | 56.7 | 28.4 |
| 57.3 to 59.7 | 0.9 | 5.8 | 15.5 | 28.2 | 45.3 | 22.4 |
| 59.7 to 62.1 | 1.6 | 6.0 | 18.9 | 28.4 | 46.8 | 23.6 |
| 62.1 to 64.5 | 1.7 | 5.8 | 18.7 | 27.5 | 47.3 | 23.2 |
| 64.5 to 66.9 | 1.6 | 7.1 | 20.2 | 29.9 | 51.0 | 25.1 |
| 66.9 to 69.3 | 0.9 | 2.6 | 7.6 | 11.1 | 23.0 | 10.2 |
| 69.3 to 71.6 | 1.7 | 5.8 | 15.9 | 22.8 | 41.0 | 19.4 |
| 71.6 to 74.0 | 0.0 | 0.0 | 0.1 | 0.1 | 0.1 | 0.1 |
| 74.0 to 76.4 | 0.6 | 2.4 | 7.8 | 13.9 | 20.3 | 10.1 |
| 76.4 to 78.8 | 1.2 | 5.3 | 15.1 | 28.0 | 41.9 | 20.5 |
| 78.8 to 81.2 | 0.4 | 1.9 | 6.0 | 8.8 | 17.0 | 7.6 |
| 81.2 to 83.6 | 0.8 | 6.3 | 13.6 | 25.4 | 47.5 | 20.5 |
| 83.6 to 86.0 | 0.7 | 3.7 | 9.8 | 15.9 | 27.3 | 12.6 |
| 86.0 to 88.4 | 0.3 | 1.2 | 2.6 | 5.5 | 8.5 | 4.0 |
| 88.4 to 90.8 | 0.3 | 0.8 | 1.8 | 3.4 | 6.3 | 2.8 |
| 90.8 to 93.1 | 0.1 | 0.2 | 0.7 | 0.9 | 3.1 | 1.1 |

These are the peaks of the mean spectrum at 20 K. A peak is a bin, 1.19 meV wide, that stands over three combined standard errors above the dip between it and any higher one. The search starts after the first bin that lies wholly above 0.1 THz, and at most the ten highest are listed.

| Energy (meV) | THz | S (fm² per meV and atom) | Standard error of S over ten batches of directions |
| --- | --- | --- | --- |
| 11.3 | 2.74 | 0.3010 | ±0.0082 |
| 20.9 | 5.05 | 0.1620 | ±0.0045 |
| 31.6 | 7.65 | 0.0523 | ±0.0021 |
| 36.4 | 8.81 | 0.0608 | ±0.0014 |
| 38.8 | 9.38 | 0.0578 | ±0.0022 |
| 43.6 | 10.54 | 0.0593 | ±0.0019 |
| 46.0 | 11.12 | 0.0651 | ±0.0023 |
| 48.4 | 11.69 | 0.0539 | ±0.0018 |
| 54.3 | 13.14 | 0.0565 | ±0.0012 |
| 65.1 | 15.74 | 0.0347 | ±0.0015 |

## Limits

The bars cover the sampling alone. Incoherent scattering, absorption, scattering by several phonons and the modes' widths are left out, as is which Q and E an instrument can reach. No separate long-range electric term is added to the phonons, so the splitting of longitudinal from transverse optical modes is missing at Γ and rough near it. The potential has no spins, and magnetic scattering is left out.
